# The electronic properties of each polymorph of Tb2H5Cl

The nominal charges in Tb2H5Cl are Tb +3, H -1 and Cl -1. A search with a learned interatomic potential found its low states, of which a few were chosen to stand for the rest. The states were relaxed in DFT (VASP 6.6.1, r²SCAN+rVV10, PAW, a cutoff of 600 eV, no spin-orbit coupling and no U), keeping their symmetry. They were picked by the potential's energies, as the lowest states of the close polymorphs and of some unlike ones, so some low states are left out. The relaxations used a coarser k-mesh than the final energies and bands. The 4f electrons of Tb were held in the core. A structure is given by its space group, its conventional cell in Å and degrees, and one atom of each site, with its Wyckoff position and fractional coordinates. Wave vectors and meshes refer to the primitive cell that was calculated, which isn't always the one printed. An atom's neighbours are those within 1.2 times the distance of its nearest, with each distance scaled by the two atoms' covalent radii, and any within the sum of those radii.

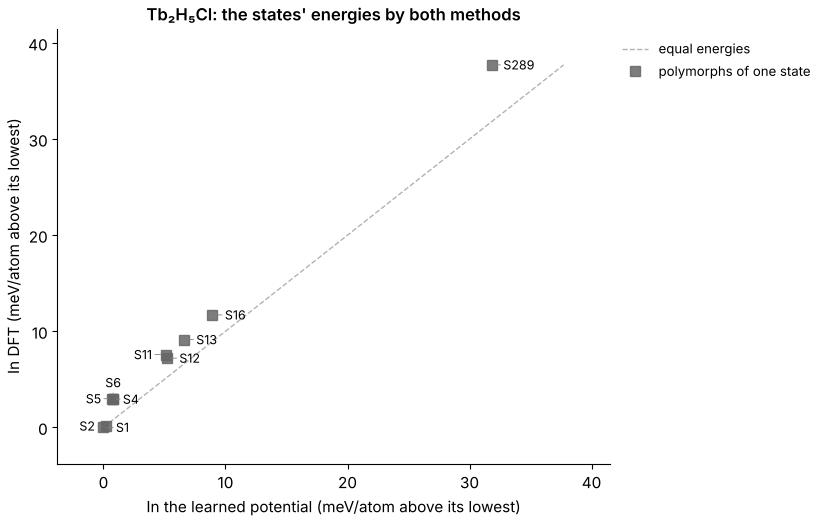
The static energies of the 10 states relaxed in r²SCAN+rVV10 against the learned potential's, by polymorph. Both put S1 lowest. After a common shift the two differ by 1.6 meV/atom, as a root mean square.

## Each polymorph's properties

The polymorphs' properties are for static structures, with no thermal expansion and no shift of the gap by vibrations.

Polymorph S12, which is taken as one ordered structure:
volume: 12.01 Å³/atom
share that is metallic: 1.00
r²SCAN+rVV10 gap: 0.000 eV
density of states at the Fermi level: 0.012 per eV and atom

Polymorph S11, which is taken as one ordered structure:
volume: 12.02 Å³/atom
r²SCAN+rVV10 gap: 0.062 eV
r²SCAN+rVV10 direct gap: 1.056 eV
mean inverse hole mass: 5.20 per electron mass
mean inverse electron mass: 1.28 per electron mass

Polymorph S13, which is taken as one ordered structure:
volume: 12.03 Å³/atom
r²SCAN+rVV10 gap: 0.056 eV
r²SCAN+rVV10 direct gap: 1.059 eV
mean inverse hole mass: 5.17 per electron mass
mean inverse electron mass: 1.27 per electron mass

Polymorph S16, which is taken as one ordered structure:
volume: 12.06 Å³/atom
r²SCAN+rVV10 gap: 0.117 eV
r²SCAN+rVV10 direct gap: 1.528 eV
mean inverse hole mass: 5.57 per electron mass
mean inverse electron mass: 1.31 per electron mass

Polymorph S289, which is taken as one ordered structure:
volume: 11.99 Å³/atom
share that is metallic: 1.00
r²SCAN+rVV10 gap: 0.000 eV
density of states at the Fermi level: 0.031 per eV and atom

